# Molecular dynamics: survival, melting and thermal motion: PoGeO3, polymorph S7

The nominal charges in PoGeO3 are Po +2, Ge +4 and O -2.

Classical molecular dynamics in the open learned potential PET-MAD (pet-mad-s v1.6.0), which learned r²SCAN, by velocity Verlet with stochastic rescaling of the velocities and of the cell, which sample the constant-temperature, constant-pressure ensemble. It asks whether the structure survives heat, where it melts, and how its atoms move. The nuclei are classical, which overstates the heat capacity and the expansion of light or stiffly bound atoms near room temperature, and understates their motion. The potential has no explicit electrons. The runs last tens of picoseconds in small boxes, so surviving them shows that nothing happens quickly, and says nothing of slow decomposition. PET-MAD has no spin–orbit coupling, and no bar covers that. The atomic mass is taken as 209 for Po, and the heat and damage of radioactive decay are left out.

## The box

Relaxed again in the learned potential PET-MAD, the cell has 20 atoms, with a = 4.914, b = 6.891 and c = 9.279 Å, α = 68.2°, β = 85.1° and γ = 76.6°. Its volume is 14.190 Å³ per atom, 2.4% more than in r²SCAN+rVV10. This is the smallest cell with its shortest edges, and all directions below refer to it.

| Atom | Element | x | y | z |
| --- | --- | --- | --- | --- |
| 1 | O | 0.1203 | 0.9021 | 0.9160 |
| 2 | O | 0.6202 | 0.8182 | 0.0840 |
| 3 | O | 0.3696 | 0.0419 | 0.2353 |
| 4 | O | 0.8352 | 0.9631 | 0.4071 |
| 5 | O | 0.8703 | 0.2770 | 0.7638 |
| 6 | O | 0.3373 | 0.3693 | 0.5927 |
| 7 | O | 0.6508 | 0.6372 | 0.4028 |
| 8 | O | 0.1160 | 0.7299 | 0.2373 |
| 9 | O | 0.1509 | 0.0397 | 0.5971 |
| 10 | O | 0.6167 | 0.9670 | 0.7624 |
| 11 | O | 0.3665 | 0.1903 | 0.9146 |
| 12 | O | 0.8662 | 0.1056 | 0.0849 |
| 13 | Ge | 0.2430 | 0.9605 | 0.0854 |
| 14 | Ge | 0.2444 | 0.1330 | 0.7421 |
| 15 | Ge | 0.7440 | 0.8759 | 0.2576 |
| 16 | Ge | 0.7431 | 0.0459 | 0.9142 |
| 17 | Po | 0.3014 | 0.6943 | 0.5533 |
| 18 | Po | 0.7536 | 0.6080 | 0.7862 |
| 19 | Po | 0.2512 | 0.3944 | 0.2150 |
| 20 | Po | 0.7994 | 0.2467 | 0.4483 |

It was repeated 2×2×2 times, which gives 160 atoms and a box 9.6 Å wide at its narrowest. The time step was 2 fs, set by the lightest atom.

## Heating until it flows

Three independent runs began at 100 K and were heated at 20 K/ps at zero pressure, with the cell free to change size and shape. The first run's table has every element. Each row is a mean over 2 ps. An element's order is the projection of its 20 strongest Bragg amplitudes on those of the crystal at rest, Re Σ F(hkl) F₀(hkl)* / Σ |F₀(hkl)|². Vibration lowers it gently, and melting takes it to 0. Its move is the mean squared shift, in Å², of its atoms' mean positions since two rows before. The order counts as lost from where its mean over the atoms stays under 0.25, which sliding layers or turning groups can bring about too. The box flows from where every element's move stays over 1.5 Å².

| T (K) | Enthalpy (meV/atom) | V (Å³/atom) | O order | Ge order | Po order | Mean order | O move | Ge move | Po move |
| --- | --- | --- | --- | --- | --- | --- | --- | --- | --- |
| 120 | 0.0 | 14.213 | 0.99 | 1.00 | 0.99 | 0.99 | 0.00 | 0.00 | 0.00 |
| 160 | 9.3 | 14.243 | 0.99 | 0.99 | 0.98 | 0.99 | 0.00 | 0.00 | 0.00 |
| 200 | 20.8 | 14.273 | 0.98 | 0.99 | 0.98 | 0.98 | 0.00 | 0.00 | 0.00 |
| 240 | 31.8 | 14.245 | 0.98 | 0.99 | 0.97 | 0.98 | 0.00 | 0.00 | 0.00 |
| 280 | 43.1 | 14.265 | 0.98 | 0.99 | 0.97 | 0.98 | 0.00 | 0.00 | 0.00 |
| 320 | 56.5 | 14.290 | 0.97 | 0.99 | 0.96 | 0.97 | 0.00 | 0.00 | 0.00 |
| 360 | 66.0 | 14.330 | 0.97 | 0.98 | 0.96 | 0.97 | 0.00 | 0.00 | 0.00 |
| 400 | 71.1 | 14.255 | 0.96 | 0.98 | 0.96 | 0.97 | 0.00 | 0.00 | 0.00 |
| 440 | 81.4 | 14.245 | 0.96 | 0.98 | 0.96 | 0.97 | 0.00 | 0.00 | 0.00 |
| 480 | 93.7 | 14.195 | 0.96 | 0.98 | 0.95 | 0.96 | 0.00 | 0.00 | 0.00 |
| 520 | 105.6 | 14.375 | 0.95 | 0.98 | 0.95 | 0.96 | 0.00 | 0.00 | 0.00 |
| 560 | 116.0 | 14.281 | 0.95 | 0.97 | 0.94 | 0.95 | 0.00 | 0.00 | 0.02 |
| 600 | 127.3 | 14.324 | 0.95 | 0.97 | 0.94 | 0.95 | 0.00 | 0.00 | 0.01 |
| 640 | 147.9 | 14.294 | 0.94 | 0.97 | 0.93 | 0.95 | 0.00 | 0.00 | 0.03 |
| 680 | 160.5 | 14.283 | 0.94 | 0.97 | 0.93 | 0.94 | 0.00 | 0.00 | 0.00 |
| 720 | 168.2 | 14.225 | 0.94 | 0.96 | 0.90 | 0.93 | 0.00 | 0.00 | 0.02 |
| 760 | 174.9 | 14.341 | 0.93 | 0.97 | 0.93 | 0.94 | 0.00 | 0.00 | 0.00 |
| 800 | 176.9 | 14.416 | 0.93 | 0.97 | 0.93 | 0.94 | 0.00 | 0.00 | 0.03 |
| 840 | 189.8 | 14.388 | 0.93 | 0.96 | 0.92 | 0.94 | 0.00 | 0.00 | 0.02 |
| 880 | 210.3 | 14.331 | 0.92 | 0.96 | 0.90 | 0.93 | 0.00 | 0.00 | 0.02 |
| 920 | 211.6 | 14.330 | 0.92 | 0.96 | 0.91 | 0.92 | 0.00 | 0.00 | 0.00 |
| 960 | 221.9 | 14.359 | 0.92 | 0.96 | 0.92 | 0.93 | 0.00 | 0.00 | 0.02 |
| 1000 | 249.0 | 14.502 | 0.91 | 0.96 | 0.89 | 0.91 | 0.00 | 0.00 | 0.01 |
| 1040 | 256.0 | 14.451 | 0.90 | 0.94 | 0.88 | 0.90 | 0.00 | 0.00 | 0.03 |
| 1080 | 266.6 | 14.375 | 0.89 | 0.94 | 0.85 | 0.89 | 0.00 | 0.00 | 0.02 |
| 1120 | 267.6 | 14.485 | 0.89 | 0.95 | 0.85 | 0.90 | 0.00 | 0.00 | 0.04 |
| 1160 | 274.7 | 14.509 | 0.89 | 0.95 | 0.84 | 0.89 | 0.01 | 0.00 | 0.04 |
| 1200 | 304.2 | 14.527 | 0.88 | 0.94 | 0.85 | 0.89 | 0.00 | 0.00 | 0.02 |
| 1240 | 327.1 | 14.624 | 0.85 | 0.92 | 0.83 | 0.86 | 0.01 | 0.00 | 0.04 |
| 1280 | 327.9 | 14.578 | 0.88 | 0.94 | 0.84 | 0.88 | 0.00 | 0.00 | 0.01 |
| 1320 | 322.2 | 14.649 | 0.87 | 0.93 | 0.84 | 0.88 | 0.01 | 0.00 | 0.03 |
| 1360 | 335.2 | 14.553 | 0.89 | 0.94 | 0.82 | 0.88 | 0.00 | 0.00 | 0.02 |
| 1400 | 363.2 | 14.590 | 0.85 | 0.93 | 0.80 | 0.86 | 0.01 | 0.00 | 0.05 |
| 1440 | 366.6 | 14.634 | 0.84 | 0.92 | 0.78 | 0.85 | 0.01 | 0.01 | 0.03 |
| 1480 | 391.1 | 14.576 | 0.81 | 0.90 | 0.77 | 0.82 | 0.01 | 0.01 | 0.06 |
| 1520 | 408.6 | 14.881 | 0.84 | 0.91 | 0.77 | 0.84 | 0.01 | 0.01 | 0.13 |
| 1560 | 438.5 | 14.941 | 0.79 | 0.87 | 0.65 | 0.78 | 0.02 | 0.02 | 0.56 |
| 1600 | 441.9 | 14.940 | 0.80 | 0.89 | 0.64 | 0.79 | 0.02 | 0.01 | 0.47 |
| 1640 | 449.1 | 14.951 | 0.78 | 0.87 | 0.64 | 0.77 | 0.02 | 0.02 | 0.35 |
| 1680 | 430.1 | 14.861 | 0.78 | 0.88 | 0.63 | 0.77 | 0.01 | 0.01 | 0.08 |
| 1720 | 449.8 | 15.031 | 0.77 | 0.88 | 0.66 | 0.77 | 0.04 | 0.02 | 0.10 |
| 1760 | 527.1 | 15.360 | 0.64 | 0.76 | 0.54 | 0.64 | 0.19 | 0.10 | 0.32 |
| 1800 | 562.1 | 16.258 | 0.34 | 0.46 | 0.33 | 0.36 | 1.17 | 0.72 | 1.36 |
| 1840 | 595.4 | 17.693 | 0.07 | 0.12 | 0.14 | 0.09 | 3.13 | 2.02 | 2.98 |
| 1880 | 618.2 | 18.594 | 0.04 | 0.02 | 0.03 | 0.03 | 7.43 | 4.97 | 4.69 |
| 1920 | 638.2 | 19.472 | -0.02 | 0.02 | 0.04 | 0.00 | 8.50 | 6.22 | 9.45 |
| 1960 | 651.8 | 20.066 | 0.01 | -0.02 | 0.02 | 0.01 | 5.54 | 4.22 | 12.05 |
| 2000 | 641.8 | 20.231 | -0.01 | -0.01 | -0.01 | -0.01 | 4.78 | 3.48 | 9.56 |

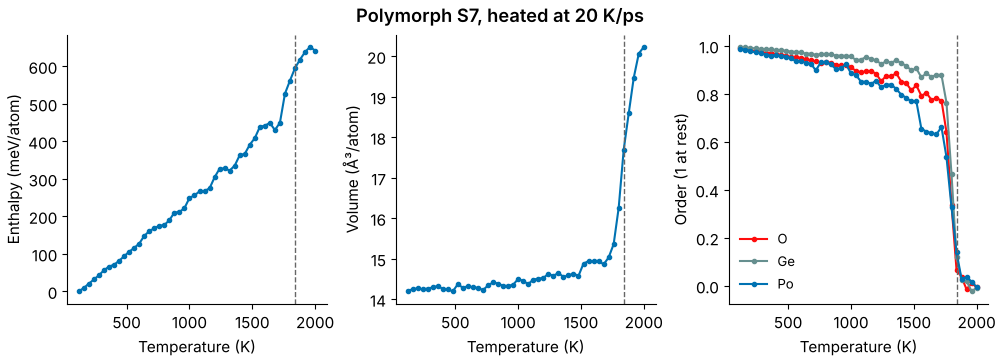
The enthalpy (from the first point), volume and each element's order as polymorph S7 is heated at 20 K/ps in the learned potential PET-MAD. The dashed line, at 1840 K, is where the order's mean over the atoms falls under 0.25 for good.

Heated at 20 K/ps, the crystal lost its order at about 1840 K and flowed from there. A perfect crystal with no surface superheats at this rate, so it would melt below where it flowed.

Another run, with the order's mean over the atoms, and the least move among the elements:

| T (K) | Enthalpy (meV/atom) | V (Å³/atom) | Mean order | Move |
| --- | --- | --- | --- | --- |
| 120 | 0.0 | 14.217 | 0.99 | 0.00 |
| 160 | 11.6 | 14.194 | 0.99 | 0.00 |
| 200 | 20.0 | 14.232 | 0.99 | 0.00 |
| 240 | 30.1 | 14.204 | 0.98 | 0.00 |
| 280 | 42.2 | 14.181 | 0.98 | 0.00 |
| 320 | 53.0 | 14.181 | 0.98 | 0.00 |
| 360 | 60.7 | 14.262 | 0.97 | 0.00 |
| 400 | 74.2 | 14.228 | 0.97 | 0.00 |
| 440 | 88.1 | 14.158 | 0.97 | 0.00 |
| 480 | 95.4 | 14.204 | 0.96 | 0.00 |
| 520 | 106.4 | 14.243 | 0.96 | 0.00 |
| 560 | 121.7 | 14.320 | 0.95 | 0.00 |
| 600 | 139.1 | 14.419 | 0.95 | 0.00 |
| 640 | 141.6 | 14.334 | 0.95 | 0.00 |
| 680 | 151.7 | 14.391 | 0.94 | 0.00 |
| 720 | 158.5 | 14.270 | 0.93 | 0.00 |
| 760 | 173.3 | 14.223 | 0.93 | 0.00 |
| 800 | 188.4 | 14.263 | 0.92 | 0.00 |
| 840 | 194.5 | 14.315 | 0.92 | 0.00 |
| 880 | 204.3 | 14.307 | 0.93 | 0.00 |
| 920 | 211.4 | 14.378 | 0.92 | 0.00 |
| 960 | 226.7 | 14.308 | 0.92 | 0.00 |
| 1000 | 252.3 | 14.452 | 0.90 | 0.00 |
| 1040 | 255.4 | 14.440 | 0.89 | 0.00 |
| 1080 | 270.6 | 14.561 | 0.91 | 0.00 |
| 1120 | 267.9 | 14.520 | 0.91 | 0.00 |
| 1160 | 288.8 | 14.514 | 0.89 | 0.00 |
| 1200 | 292.0 | 14.553 | 0.88 | 0.00 |
| 1240 | 303.3 | 14.464 | 0.87 | 0.00 |
| 1280 | 314.8 | 14.475 | 0.87 | 0.00 |
| 1320 | 339.9 | 14.715 | 0.86 | 0.01 |
| 1360 | 346.4 | 14.624 | 0.87 | 0.00 |
| 1400 | 350.6 | 14.683 | 0.87 | 0.00 |
| 1440 | 361.0 | 14.607 | 0.85 | 0.00 |
| 1480 | 374.2 | 14.703 | 0.84 | 0.01 |
| 1520 | 399.2 | 14.670 | 0.85 | 0.00 |
| 1560 | 419.9 | 14.598 | 0.81 | 0.01 |
| 1600 | 441.0 | 14.986 | 0.73 | 0.03 |
| 1640 | 474.4 | 15.387 | 0.66 | 0.09 |
| 1680 | 512.0 | 15.505 | 0.62 | 0.15 |
| 1720 | 556.3 | 16.326 | 0.38 | 0.59 |
| 1760 | 575.2 | 17.712 | 0.08 | 1.93 |
| 1800 | 568.6 | 18.704 | 0.01 | 3.85 |
| 1840 | 566.3 | 19.061 | 0.01 | 4.30 |
| 1880 | 609.1 | 19.765 | 0.01 | 4.10 |
| 1920 | 629.9 | 20.097 | 0.03 | 4.08 |

Another run, with the order's mean over the atoms, and the least move among the elements:

| T (K) | Enthalpy (meV/atom) | V (Å³/atom) | Mean order | Move |
| --- | --- | --- | --- | --- |
| 120 | 0.0 | 14.217 | 0.99 | 0.00 |
| 160 | 10.9 | 14.176 | 0.99 | 0.00 |
| 200 | 21.8 | 14.222 | 0.98 | 0.00 |
| 240 | 31.6 | 14.209 | 0.98 | 0.00 |
| 280 | 43.3 | 14.250 | 0.98 | 0.00 |
| 320 | 56.5 | 14.254 | 0.97 | 0.00 |
| 360 | 60.2 | 14.302 | 0.97 | 0.00 |
| 400 | 72.0 | 14.217 | 0.97 | 0.00 |
| 440 | 83.5 | 14.255 | 0.96 | 0.00 |
| 480 | 99.8 | 14.336 | 0.96 | 0.00 |
| 520 | 104.3 | 14.330 | 0.96 | 0.00 |
| 560 | 118.9 | 14.325 | 0.96 | 0.00 |
| 600 | 127.3 | 14.262 | 0.95 | 0.00 |
| 640 | 135.9 | 14.389 | 0.95 | 0.00 |
| 680 | 147.2 | 14.295 | 0.95 | 0.00 |
| 720 | 166.7 | 14.357 | 0.94 | 0.00 |
| 760 | 168.6 | 14.338 | 0.94 | 0.00 |
| 800 | 188.7 | 14.375 | 0.93 | 0.00 |
| 840 | 177.4 | 14.318 | 0.94 | 0.00 |
| 880 | 206.7 | 14.356 | 0.92 | 0.00 |
| 920 | 219.4 | 14.357 | 0.92 | 0.00 |
| 960 | 237.9 | 14.440 | 0.92 | 0.00 |
| 1000 | 236.7 | 14.334 | 0.90 | 0.00 |
| 1040 | 255.2 | 14.470 | 0.89 | 0.00 |
| 1080 | 264.1 | 14.516 | 0.88 | 0.00 |
| 1120 | 257.7 | 14.490 | 0.91 | 0.00 |
| 1160 | 281.6 | 14.564 | 0.90 | 0.00 |
| 1200 | 301.2 | 14.456 | 0.88 | 0.00 |
| 1240 | 320.3 | 14.488 | 0.89 | 0.00 |
| 1280 | 318.4 | 14.605 | 0.89 | 0.00 |
| 1320 | 347.5 | 14.551 | 0.85 | 0.00 |
| 1360 | 333.6 | 14.604 | 0.86 | 0.00 |
| 1400 | 349.4 | 14.787 | 0.85 | 0.00 |
| 1440 | 379.2 | 14.651 | 0.86 | 0.01 |
| 1480 | 376.9 | 14.557 | 0.85 | 0.01 |
| 1520 | 392.0 | 14.694 | 0.84 | 0.01 |
| 1560 | 388.2 | 14.942 | 0.83 | 0.02 |
| 1600 | 430.0 | 15.051 | 0.80 | 0.01 |
| 1640 | 452.4 | 15.150 | 0.78 | 0.02 |
| 1680 | 432.3 | 14.883 | 0.81 | 0.01 |
| 1720 | 450.5 | 14.798 | 0.78 | 0.03 |
| 1760 | 469.9 | 14.910 | 0.78 | 0.01 |
| 1800 | 494.2 | 15.126 | 0.72 | 0.02 |
| 1840 | 592.8 | 16.452 | 0.32 | 0.69 |
| 1880 | 615.2 | 18.566 | 0.05 | 2.72 |
| 1920 | 653.1 | 19.376 | 0.02 | 4.37 |
| 1960 | 620.8 | 19.509 | 0.01 | 4.68 |
| 2000 | 637.1 | 19.437 | 0.01 | 3.62 |
| 2040 | 654.9 | 20.174 | 0.02 | 2.90 |

Read in the same way, the runs give:

| Run | Order lost (K) | Flows (K) |
| --- | --- | --- |
| 1 | 1840 | 1840 |
| 2 | 1760 | 1760 |
| 3 | 1880 | 1880 |

Over 3 independent heating runs the order was lost at 1827 ± 35 K. That error is the runs' scatter, and leaves out the potential's own. It is the standard error of the mean, or half the step between rows if that is larger.

## The crystal beside its own melt

A second copy of the box was melted, and cooled to 1280 K. That melt and the crystal were each followed there for 4 ps at zero pressure. The enthalpy is from the crystal at rest. Errors are from five blocks, and are doubled, since blocks so short are correlated.

|  | Enthalpy (meV/atom) | V (Å³/atom) |
| --- | --- | --- |
| Crystal | 361.3 ± 11.7 | 14.608 ± 0.051 |
| Melt | 418.9 ± 15.3 | 19.005 ± 0.197 |

So the heat of melting at that temperature is 418.9 − 361.3 = 58 ± 19 meV per atom, and the volume changes by 19.005/14.608 − 1 = 30%. A melt that is thick at that temperature may not have had time to settle, which those errors leave out.

A surface takes away the barrier to melting, so such a melt was stacked on a slab of the crystal 34.6 Å thick, cut across the c axis where that leaves the least dipole. That gave 480 atoms, 58.9 Å long, with two interfaces of 135 Å². Copies settled for 2 ps at each temperature and then ran for 20 ps at zero pressure. Melting takes up heat and freezing gives it out, so the enthalpy shows which side grows. The table has it in meV per atom, from the mean of each run's first three values.

| Time (ps) | 1030 K | 1160 K | 1290 K | 1420 K | 1550 K | 1670 K |
| --- | --- | --- | --- | --- | --- | --- |
| 0.5 | -1.2 | -5.8 | -0.5 | -1.7 | 8.5 | 4.8 |
| 1.5 | 1.9 | 3.8 | -4.8 | 3.3 | -3.1 | 0.8 |
| 2.5 | -0.8 | 2.1 | 5.3 | -1.6 | -5.4 | -5.6 |
| 3.5 | -2.9 | -4.2 | 9.3 | -2.1 | 2.3 | -0.1 |
| 4.5 | -0.5 | -6.5 | 5.9 | -5.8 | -0.2 | 3.2 |
| 5.5 | -11.0 | 4.0 | 1.4 | 5.8 | 9.7 | -3.2 |
| 6.5 | -4.9 | -7.6 | 12.3 | 2.0 | -9.9 | 19.8 |
| 7.5 | -6.3 | -0.6 | 2.1 | -1.5 | -0.5 | 22.4 |
| 8.5 | -1.2 | 2.1 | -2.6 | -11.9 | 0.5 | 30.8 |
| 9.5 | -7.8 | -9.5 | -12.5 | -6.8 | -13.5 | 13.9 |
| 10.5 | -3.9 | -7.9 | -6.4 | -12.4 | -11.4 | 12.8 |
| 11.5 | -4.5 | -6.8 | -3.2 | -0.8 | -13.5 | 20.5 |
| 12.5 | 5.7 | 3.6 | -2.6 | -3.1 | 6.2 | 27.7 |
| 13.5 | 1.4 | 14.5 | -1.8 | -3.9 | -7.5 | 34.0 |
| 14.5 | -4.2 | -0.1 | 0.1 | -11.3 | -16.5 | 37.6 |
| 15.5 | -6.1 | -0.1 | -6.7 | 8.8 | -8.3 | 27.2 |
| 16.5 | -5.5 | -4.4 | -13.2 | 14.0 | 3.6 | 19.2 |
| 17.5 | -9.3 | -2.9 | -16.0 | 12.0 | -9.0 | 51.1 |
| 18.5 | -6.1 | -7.8 | -12.2 | 6.0 | -12.0 | 43.4 |
| 19.5 | -11.7 | 0.2 | -13.2 | 10.4 | -24.1 | 34.7 |

The mean of the last three values, over the heat of melting of 58 meV per atom, is the run's rise, which is about the share of the box that melted between those times. It misses what melted sooner, so it can be small in a hot run whose slab has gone. Its error is from the scatter between successive values, taken 1.6 times since they are correlated. The table also gives the share of each element's atoms in the slab that ended within 1.5 Å of where they began, and the share of the melt's atoms within 0.7 Å of the crystal's lattice, carried on beyond its faces, at the start and at the end. A run melts if its rise is over 6% and over twice its error. If instead no element kept 30% of its places, its slab counts as gone, by melting while it settled, provided that a colder run melted. Otherwise it has only left its places, as sliding would do too. It grows if half the melt ends on the lattice, or if the enthalpy fell by 6% and the share on the lattice rose by 10 points, since a cold melt also gives out heat by relaxing.

| T (K) | Rise (%) | O kept (%) | Ge kept (%) | Po kept (%) | Melt on the lattice (%) | Verdict |
| --- | --- | --- | --- | --- | --- | --- |
| 1030 | -16 ± 8 | 85 | 95 | 95 | 7 to 2 | steady |
| 1160 | -6 ± 12 | 82 | 92 | 83 | 6 to 5 | steady |
| 1290 | -24 ± 9 | 83 | 88 | 86 | 4 to 4 | steady |
| 1420 | 16 ± 12 | 73 | 77 | 66 | 7 to 4 | steady |
| 1550 | -26 ± 17 | 76 | 77 | 73 | 4 to 5 | steady |
| 1670 | 75 ± 18 | 2 | 8 | 3 | 7 to 4 | melts |

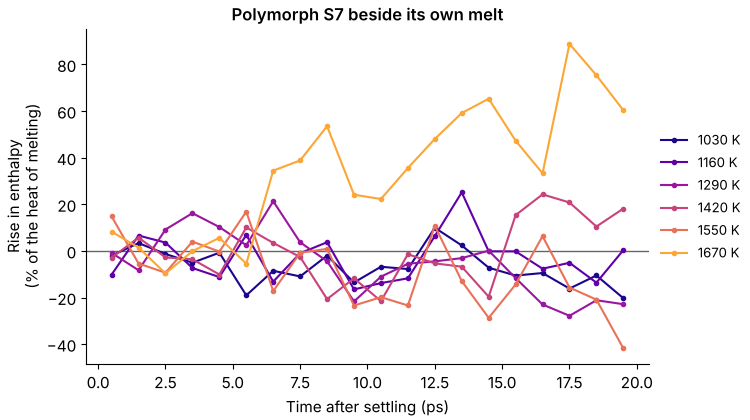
The enthalpy of a box of polymorph S7 and its melt against time, at 6 temperatures, from each run's start and as a share of the heat of melting. A rising line is melting, and a falling one is growth or a relaxing melt. A level line is a slab that neither melts nor grows, or one that has already gone.

Beside its own melt it melted from 1670 K, and at 1550 K did not clearly melt in 20 ps. It was never seen to grow, so the melting point may be well below 1670 K, and below runs in which the slab stood. A complex crystal grows far more slowly than it melts, and a slab this thin can melt a little below the bulk. This is melting to a liquid of the same composition, and a real sample may first split into other compounds, which takes longer than any of these runs.

## Runs at fixed temperatures

Independent runs began from the crystal at rest. Each settled for 5 ps and was measured for 10 ps at zero pressure, and then ran for 10 ps in its mean cell with a weak thermostat, so that the vibrations are undisturbed. The temperatures were chosen from the runs above. The enthalpy is measured from the crystal at rest, and errors are from five blocks, taken 1.5 times since blocks so short are correlated.

| T set (K) | T found (K) | Enthalpy (meV/atom) | V (Å³/atom) | a (Å) | b (Å) | c (Å) | α (°) | β (°) | γ (°) |
| --- | --- | --- | --- | --- | --- | --- | --- | --- | --- |
| 300 | 302 | 78.8 ± 1.1 | 14.245 ± 0.034 | 4.920 ± 0.004 | 6.901 ± 0.006 | 9.287 ± 0.023 | 68.35 ± 0.16 | 85.19 ± 0.08 | 76.47 ± 0.14 |
| 600 | 604 | 159.7 ± 4.4 | 14.298 ± 0.039 | 4.940 ± 0.006 | 6.923 ± 0.018 | 9.291 ± 0.029 | 67.96 ± 0.16 | 84.85 ± 0.12 | 76.18 ± 0.28 |
| 900 | 881 | 237.6 ± 2.1 | 14.412 ± 0.031 | 4.956 ± 0.012 | 6.939 ± 0.017 | 9.322 ± 0.054 | 67.98 ± 0.39 | 85.06 ± 0.31 | 75.97 ± 0.13 |
| 1225 | 1212 | 333.0 ± 11.4 | 14.502 ± 0.040 | 4.978 ± 0.013 | 6.988 ± 0.012 | 9.302 ± 0.029 | 68.16 ± 0.13 | 84.22 ± 0.47 | 75.05 ± 0.22 |
| 1525 | 1503 | 427.1 ± 8.0 | 14.821 ± 0.048 | 4.982 ± 0.024 | 6.980 ± 0.022 | 9.433 ± 0.046 | 68.97 ± 0.77 | 84.55 ± 0.31 | 75.65 ± 0.68 |

A run that is still changing shows a drift. These are successive tenths of each measured stretch, as the enthalpy in meV per atom and V in Å³ per atom.

| Tenth | 300 K | 600 K | 900 K | 1225 K | 1525 K |
| --- | --- | --- | --- | --- | --- |
| 1 | 78.5, 14.251 | 147.7, 14.203 | 235.3, 14.427 | 343.8, 14.456 | 446.1, 14.898 |
| 2 | 77.5, 14.244 | 152.9, 14.224 | 237.8, 14.474 | 353.1, 14.547 | 435.4, 14.720 |
| 3 | 78.8, 14.168 | 164.6, 14.318 | 240.7, 14.437 | 356.9, 14.626 | 431.2, 14.813 |
| 4 | 79.9, 14.246 | 161.5, 14.382 | 244.4, 14.480 | 343.2, 14.450 | 441.5, 14.920 |
| 5 | 80.7, 14.223 | 152.7, 14.276 | 234.1, 14.517 | 310.2, 14.375 | 423.8, 14.903 |
| 6 | 81.6, 14.221 | 157.7, 14.316 | 239.2, 14.307 | 309.0, 14.462 | 409.3, 14.682 |
| 7 | 77.7, 14.327 | 162.5, 14.371 | 239.6, 14.356 | 333.9, 14.605 | 413.4, 14.750 |
| 8 | 75.3, 14.336 | 168.0, 14.334 | 236.9, 14.328 | 332.4, 14.547 | 413.4, 14.701 |
| 9 | 80.4, 14.223 | 168.7, 14.300 | 231.5, 14.428 | 323.6, 14.487 | 426.7, 14.879 |
| 10 | 77.9, 14.214 | 160.4, 14.257 | 236.7, 14.368 | 324.2, 14.467 | 429.8, 14.942 |

Straight lines were put through the runs at 300, 600 and 900 K. They take the two coldest runs, and further ones for as long as the framework stands, no element diffuses and the relaxed frame stays within 3 meV per atom of the coldest's (below). A line's slope is Σ (T − T̄) y / Σ (T − T̄)², where T is the temperature found and Σ (T − T̄)² = 167725 K². With y = ln V, the volume's expansion is 3.353/167725 = 20 ± 6 × 10⁻⁶/K. The same for a, b and c gives 13 ± 4, 9 ± 4 and 6 ± 11 × 10⁻⁶/K. With y the enthalpy in meV, the heat capacity is 45981/167725 = 0.2741 meV/K per atom, or 3.18 ± 0.05 k. The errors are from the blocks' errors, or from the points' scatter about the line where that is larger. These are means over that range with classical nuclei, and a classical harmonic crystal has exactly 3 k.

## Whether it survives

The last frame of each run was relaxed at 0 K, cell and all. A crystal that only vibrated returns to its starting energy, one that gathered defects ends above it, and an end below it is a lower structure or distortion that this box can hold. The framework counts as standing if the order's mean over the atoms is over 0.2 and some element's is over 0.3.

| T (K) | O order | Ge order | Po order | Mean order | Relaxed energy (meV/atom) | Relaxed V (Å³/atom) | Atoms off their sites |
| --- | --- | --- | --- | --- | --- | --- | --- |
| 300 | 0.98 | 0.99 | 0.98 | 0.98 | 0.0 | 14.189 | 0 |
| 600 | 0.95 | 0.97 | 0.94 | 0.95 | 0.0 | 14.188 | 0 |
| 900 | 0.92 | 0.96 | 0.89 | 0.93 | 0.6 | 14.197 | 0 |
| 1225 | 0.88 | 0.93 | 0.82 | 0.88 | 3.0 | 14.158 | 1 Po |
| 1525 | 0.78 | 0.84 | 0.72 | 0.78 | 12.5 | 14.220 | 3 O, 1 Ge, 2 Po |

The framework stood for 25 ps at 300, 600, 900, 1225 and 1525 K. Relaxed at 0 K, the last frame from 300 and 600 K returned to the starting structure. That from 1525 K ended 12.5 meV per atom above the starting structure, with 6 atoms more than 0.7 Å from any starting site of their element, and 900 and 1225 K gave a higher state too. No element's own diffusion was resolved while the framework stood.

## Thermal motion

The atoms' paths were followed over the last 20 ps of each run.

The mean squared displacement of O, in Å²:

| Time (ps) | 300 K | 600 K | 900 K | 1225 K | 1525 K |
| --- | --- | --- | --- | --- | --- |
| 0.05 | 0.028 | 0.060 | 0.090 | 0.132 | 0.183 |
| 0.10 | 0.030 | 0.067 | 0.099 | 0.152 | 0.227 |
| 0.15 | 0.029 | 0.067 | 0.100 | 0.155 | 0.241 |
| 0.20 | 0.034 | 0.077 | 0.108 | 0.170 | 0.267 |
| 0.30 | 0.033 | 0.080 | 0.112 | 0.180 | 0.288 |
| 0.50 | 0.028 | 0.073 | 0.104 | 0.179 | 0.309 |
| 0.80 | 0.027 | 0.065 | 0.097 | 0.177 | 0.320 |
| 1.25 | 0.030 | 0.072 | 0.107 | 0.161 | 0.311 |
| 2.00 | 0.032 | 0.074 | 0.104 | 0.171 | 0.326 |
| 3.00 | 0.029 | 0.071 | 0.103 | 0.157 | 0.371 |
| 4.00 | 0.027 | 0.073 | 0.101 | 0.166 | 0.404 |
| 5.00 | 0.031 | 0.075 | 0.105 | 0.183 | 0.430 |
| 6.00 | 0.028 | 0.077 | 0.104 | 0.175 | 0.439 |
| 7.00 | 0.028 | 0.073 | 0.099 | 0.163 | 0.440 |
| 8.00 | 0.031 | 0.078 | 0.110 | 0.172 | 0.448 |

The mean squared displacement of Ge, in Å²:

| Time (ps) | 300 K | 600 K | 900 K | 1225 K | 1525 K |
| --- | --- | --- | --- | --- | --- |
| 0.05 | 0.015 | 0.030 | 0.044 | 0.062 | 0.081 |
| 0.10 | 0.022 | 0.049 | 0.072 | 0.109 | 0.153 |
| 0.15 | 0.021 | 0.050 | 0.072 | 0.116 | 0.178 |
| 0.20 | 0.023 | 0.054 | 0.074 | 0.120 | 0.192 |
| 0.30 | 0.022 | 0.059 | 0.081 | 0.132 | 0.212 |
| 0.50 | 0.017 | 0.050 | 0.071 | 0.124 | 0.213 |
| 0.80 | 0.016 | 0.043 | 0.065 | 0.122 | 0.219 |
| 1.25 | 0.019 | 0.051 | 0.074 | 0.110 | 0.200 |
| 2.00 | 0.022 | 0.053 | 0.072 | 0.113 | 0.204 |
| 3.00 | 0.018 | 0.051 | 0.069 | 0.111 | 0.211 |
| 4.00 | 0.018 | 0.054 | 0.067 | 0.112 | 0.233 |
| 5.00 | 0.021 | 0.055 | 0.073 | 0.125 | 0.228 |
| 6.00 | 0.019 | 0.055 | 0.070 | 0.123 | 0.218 |
| 7.00 | 0.017 | 0.053 | 0.069 | 0.110 | 0.233 |
| 8.00 | 0.020 | 0.055 | 0.078 | 0.121 | 0.236 |

The mean squared displacement of Po, in Å²:

| Time (ps) | 300 K | 600 K | 900 K | 1225 K | 1525 K |
| --- | --- | --- | --- | --- | --- |
| 0.05 | 0.009 | 0.019 | 0.026 | 0.037 | 0.046 |
| 0.10 | 0.028 | 0.062 | 0.086 | 0.123 | 0.155 |
| 0.15 | 0.046 | 0.109 | 0.149 | 0.218 | 0.277 |
| 0.20 | 0.059 | 0.143 | 0.196 | 0.294 | 0.381 |
| 0.30 | 0.062 | 0.166 | 0.230 | 0.366 | 0.501 |
| 0.50 | 0.042 | 0.137 | 0.222 | 0.368 | 0.565 |
| 0.80 | 0.032 | 0.097 | 0.168 | 0.269 | 0.461 |
| 1.25 | 0.051 | 0.125 | 0.211 | 0.328 | 0.509 |
| 2.00 | 0.046 | 0.123 | 0.213 | 0.336 | 0.560 |
| 3.00 | 0.042 | 0.111 | 0.214 | 0.298 | 0.552 |
| 4.00 | 0.041 | 0.125 | 0.215 | 0.302 | 0.586 |
| 5.00 | 0.043 | 0.134 | 0.224 | 0.342 | 0.566 |
| 6.00 | 0.039 | 0.135 | 0.219 | 0.316 | 0.585 |
| 7.00 | 0.038 | 0.112 | 0.211 | 0.319 | 0.618 |
| 8.00 | 0.048 | 0.122 | 0.217 | 0.330 | 0.571 |

U is the variance of an atom's position along one direction, for the atoms that kept to one site, with their mean position over each picosecond within 1 Å of it, and B = 8π²U is the thermal factor that diffraction would measure. Their errors are from the scatter among copies of one site, and from how far the run was off its temperature, and are doubled, since the copies don't move independently. The counts and the furthest move compare an atom's mean position in the last picosecond with that in the first, so they leave out vibration and fast turning. D is a sixth of the slope of the mean squared displacement, between a tenth and four tenths of the run. It is resolved if it's over three times its error, from resampling the atoms, and ten atoms went beyond 2 Å, or if it's over twice its error and five went beyond 6 Å. The element then diffuses if two went beyond 6 Å, and otherwise D is an upper limit. Short of that, it changes place if any atom went beyond 2 Å, and strays if over a quarter of its atoms didn't keep to one site. Otherwise it vibrates, off its site if half its atoms ended over 0.5 Å from any.

| T (K) | Element | Atoms | Kept one site | Median from a site (Å) | U (Å²) | B (Å²) | Over 2 Å | Over 6 Å | Furthest (Å) | D (cm²/s) | Verdict |
| --- | --- | --- | --- | --- | --- | --- | --- | --- | --- | --- | --- |
| 300 | O | 96 | 96 | 0.02 | 0.0049 ± 0.0001 | 0.39 ± 0.01 | 0 | 0 | 0.1 | not resolved | vibrates |
| 300 | Ge | 32 | 32 | 0.01 | 0.0032 ± 0.0001 | 0.25 ± 0.01 | 0 | 0 | 0.0 | not resolved | vibrates |
| 300 | Po | 32 | 32 | 0.03 | 0.0071 ± 0.0003 | 0.56 ± 0.02 | 0 | 0 | 0.1 | not resolved | vibrates |
| 600 | O | 96 | 96 | 0.03 | 0.0118 ± 0.0002 | 0.93 ± 0.02 | 0 | 0 | 0.1 | not resolved | vibrates |
| 600 | Ge | 32 | 32 | 0.02 | 0.0082 ± 0.0002 | 0.65 ± 0.02 | 0 | 0 | 0.0 | not resolved | vibrates |
| 600 | Po | 32 | 32 | 0.06 | 0.0197 ± 0.0009 | 1.55 ± 0.07 | 0 | 0 | 0.1 | not resolved | vibrates |
| 900 | O | 96 | 96 | 0.03 | 0.0174 ± 0.0008 | 1.37 ± 0.06 | 0 | 0 | 0.1 | not resolved | vibrates |
| 900 | Ge | 32 | 32 | 0.03 | 0.0117 ± 0.0005 | 0.92 ± 0.04 | 0 | 0 | 0.1 | not resolved | vibrates |
| 900 | Po | 32 | 30 | 0.06 | 0.0334 ± 0.0030 | 2.63 ± 0.24 | 0 | 0 | 0.3 | not resolved | vibrates |
| 1225 | O | 96 | 96 | 0.06 | 0.0284 ± 0.0007 | 2.24 ± 0.05 | 0 | 0 | 0.2 | not resolved | vibrates |
| 1225 | Ge | 32 | 32 | 0.05 | 0.0196 ± 0.0005 | 1.55 ± 0.04 | 0 | 0 | 0.2 | not resolved | vibrates |
| 1225 | Po | 32 | 31 | 0.17 | 0.0509 ± 0.0038 | 4.02 ± 0.30 | 0 | 0 | 1.0 | not resolved | vibrates |
| 1525 | O | 96 | 90 | 0.10 | 0.0447 ± 0.0016 | 3.53 ± 0.13 | 6 | 0 | 3.0 | not resolved | changes place |
| 1525 | Ge | 32 | 30 | 0.09 | 0.0325 ± 0.0014 | 2.57 ± 0.11 | 0 | 0 | 1.5 | not resolved | vibrates |
| 1525 | Po | 32 | 26 | 0.22 | 0.0794 ± 0.0047 | 6.27 ± 0.37 | 0 | 0 | 1.6 | not resolved | vibrates |

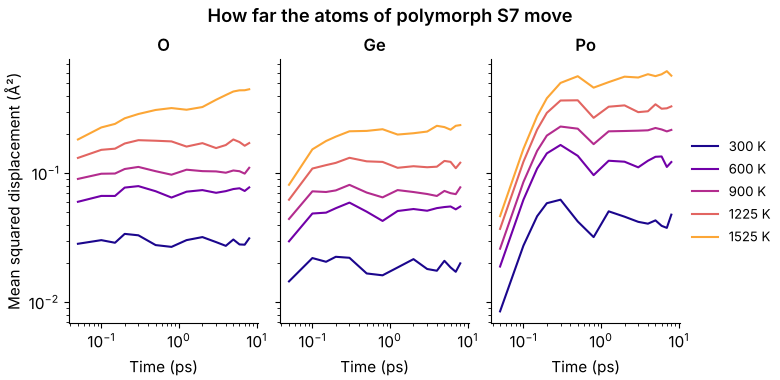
Each element's mean squared displacement against time in polymorph S7, with no defects put in. A level line is bounded motion, such as vibration or a group's turning, and one that keeps rising is hopping, diffusion or the sliding of layers or chains.

## Radial distributions

g(r) is the density of one element's atoms at a distance r from another's, over their mean density. It was gathered in the mean cell in steps of 0.05 Å, and is printed in steps of 0.1 Å from the first that isn't empty.

At 300 K:

| r (Å) | O–O | O–Ge | O–Po | Ge–Ge | Ge–Po | Po–Po |
| --- | --- | --- | --- | --- | --- | --- |
| 1.65 | 0 | 0.01 | 0 | 0 | 0 | 0 |
| 1.75 | 0 | 1.87 | 0 | 0 | 0 | 0 |
| 1.85 | 0 | 13.92 | 0 | 0 | 0 | 0 |
| 1.95 | 0 | 12.68 | 0.01 | 0 | 0 | 0 |
| 2.05 | 0 | 2.61 | 1.18 | 0 | 0 | 0 |
| 2.15 | 0 | 0.18 | 2.20 | 0 | 0 | 0 |
| 2.25 | 0 | 0 | 2.07 | 0 | 0 | 0 |
| 2.35 | 0.02 | 0 | 1.70 | 0 | 0 | 0 |
| 2.45 | 1.08 | 0 | 1.30 | 0 | 0 | 0 |
| 2.55 | 2.87 | 0 | 0.86 | 0 | 0 | 0 |
| 2.65 | 3.64 | 0 | 0.60 | 0 | 0 | 0 |
| 2.75 | 5.71 | 0 | 0.41 | 1.16 | 0 | 0 |
| 2.85 | 4.03 | 0 | 0.32 | 13.97 | 0 | 0.07 |
| 2.95 | 1.28 | 0 | 0.38 | 9.70 | 0 | 1.47 |
| 3.05 | 0.49 | 0 | 0.62 | 2.12 | 0 | 3.13 |
| 3.15 | 0.24 | 0.04 | 0.53 | 0.03 | 0.01 | 1.91 |
| 3.25 | 0.19 | 0.43 | 0.37 | 0 | 0.18 | 1.77 |
| 3.35 | 0.38 | 1.73 | 0.72 | 0 | 0.99 | 1.76 |
| 3.45 | 0.39 | 3.30 | 1.80 | 0 | 1.43 | 0.85 |
| 3.55 | 0.26 | 2.02 | 2.85 | 0 | 2.34 | 0.21 |
| 3.65 | 0.34 | 0.38 | 2.94 | 0 | 4.47 | 0.06 |
| 3.75 | 1.23 | 0.02 | 2.32 | 0 | 3.79 | 0.71 |
| 3.85 | 1.17 | 0 | 1.50 | 0 | 1.95 | 2.13 |
| 3.95 | 0.44 | 0 | 0.70 | 0 | 1.54 | 0.92 |
| 4.05 | 0.38 | 0.01 | 0.46 | 0 | 1.14 | 0.05 |
| 4.15 | 0.34 | 0.09 | 0.40 | 0 | 0.48 | 0.18 |
| 4.25 | 0.16 | 0.63 | 0.28 | 0 | 0.16 | 0.71 |
| 4.35 | 0.06 | 2.53 | 0.31 | 0 | 0.34 | 1.59 |
| 4.45 | 0.27 | 4.32 | 0.55 | 0 | 1.16 | 2.04 |
| 4.55 | 0.71 | 2.34 | 1.00 | 0 | 2.14 | 1.95 |
| 4.65 | 1.45 | 0.54 | 1.09 | 0 | 2.43 | 1.96 |

At 600 K:

| r (Å) | O–O | O–Ge | O–Po | Ge–Ge | Ge–Po | Po–Po |
| --- | --- | --- | --- | --- | --- | --- |
| 1.65 | 0 | 0.05 | 0 | 0 | 0 | 0 |
| 1.75 | 0 | 3.10 | 0 | 0 | 0 | 0 |
| 1.85 | 0 | 12.08 | 0 | 0 | 0 | 0 |
| 1.95 | 0 | 11.29 | 0.04 | 0 | 0 | 0 |
| 2.05 | 0 | 3.71 | 0.96 | 0 | 0 | 0 |
| 2.15 | 0 | 0.79 | 2.11 | 0 | 0 | 0 |
| 2.25 | 0.01 | 0.11 | 2.14 | 0 | 0 | 0 |
| 2.35 | 0.08 | 0.03 | 1.84 | 0 | 0 | 0 |
| 2.45 | 1.25 | 0 | 1.32 | 0 | 0 | 0 |
| 2.55 | 2.79 | 0 | 0.97 | 0 | 0 | 0 |
| 2.65 | 3.74 | 0 | 0.55 | 0.10 | 0 | 0 |
| 2.75 | 4.63 | 0 | 0.46 | 2.34 | 0 | 0 |
| 2.85 | 4.01 | 0 | 0.42 | 9.92 | 0 | 0.31 |
| 2.95 | 1.82 | 0 | 0.43 | 10.28 | 0 | 1.59 |
| 3.05 | 0.67 | 0.01 | 0.45 | 3.64 | 0 | 2.26 |
| 3.15 | 0.35 | 0.13 | 0.53 | 0.48 | 0.04 | 2.18 |
| 3.25 | 0.28 | 0.59 | 0.70 | 0.04 | 0.33 | 1.91 |
| 3.35 | 0.34 | 1.71 | 1.02 | 0 | 0.79 | 1.33 |
| 3.45 | 0.33 | 2.47 | 1.73 | 0 | 1.70 | 0.84 |
| 3.55 | 0.26 | 2.06 | 2.28 | 0 | 2.75 | 0.47 |
| 3.65 | 0.43 | 0.77 | 2.50 | 0 | 3.90 | 0.38 |
| 3.75 | 1.02 | 0.15 | 2.05 | 0 | 3.27 | 0.92 |
| 3.85 | 1.11 | 0.02 | 1.64 | 0 | 2.43 | 1.27 |
| 3.95 | 0.61 | 0.01 | 1.07 | 0 | 1.48 | 1.33 |
| 4.05 | 0.34 | 0.06 | 0.65 | 0 | 1.05 | 0.61 |
| 4.15 | 0.29 | 0.19 | 0.42 | 0 | 0.59 | 0.58 |
| 4.25 | 0.19 | 0.87 | 0.31 | 0 | 0.44 | 0.74 |
| 4.35 | 0.21 | 2.31 | 0.40 | 0 | 0.71 | 1.31 |
| 4.45 | 0.38 | 3.22 | 0.61 | 0 | 1.21 | 1.49 |
| 4.55 | 0.78 | 2.54 | 0.79 | 0 | 1.63 | 1.71 |
| 4.65 | 1.35 | 1.08 | 1.00 | 0.03 | 1.69 | 2.05 |

At 900 K:

| r (Å) | O–O | O–Ge | O–Po | Ge–Ge | Ge–Po | Po–Po |
| --- | --- | --- | --- | --- | --- | --- |
| 1.65 | 0 | 0.18 | 0 | 0 | 0 | 0 |
| 1.75 | 0 | 3.84 | 0 | 0 | 0 | 0 |
| 1.85 | 0 | 11.16 | 0 | 0 | 0 | 0 |
| 1.95 | 0 | 9.98 | 0.06 | 0 | 0 | 0 |
| 2.05 | 0 | 4.22 | 0.82 | 0 | 0 | 0 |
| 2.15 | 0.01 | 1.40 | 1.70 | 0 | 0 | 0 |
| 2.25 | 0.02 | 0.33 | 2.40 | 0 | 0 | 0 |
| 2.35 | 0.26 | 0.09 | 2.05 | 0 | 0 | 0 |
| 2.45 | 1.27 | 0.01 | 1.51 | 0 | 0 | 0 |
| 2.55 | 2.74 | 0 | 0.95 | 0 | 0 | 0 |
| 2.65 | 3.50 | 0 | 0.60 | 0.20 | 0 | 0 |
| 2.75 | 4.24 | 0 | 0.40 | 2.76 | 0 | 0.02 |
| 2.85 | 3.60 | 0 | 0.43 | 8.10 | 0 | 0.35 |
| 2.95 | 2.17 | 0.01 | 0.44 | 9.86 | 0 | 1.40 |
| 3.05 | 1.03 | 0.03 | 0.45 | 4.47 | 0.02 | 2.40 |
| 3.15 | 0.46 | 0.20 | 0.59 | 1.28 | 0.10 | 2.51 |
| 3.25 | 0.37 | 0.65 | 0.75 | 0.11 | 0.37 | 1.95 |
| 3.35 | 0.38 | 1.49 | 1.11 | 0.01 | 0.87 | 1.25 |
| 3.45 | 0.30 | 2.16 | 1.54 | 0 | 1.71 | 0.71 |
| 3.55 | 0.29 | 1.83 | 2.02 | 0 | 2.52 | 0.52 |
| 3.65 | 0.52 | 1.05 | 2.37 | 0 | 3.44 | 0.49 |
| 3.75 | 0.90 | 0.38 | 2.11 | 0 | 3.42 | 0.83 |
| 3.85 | 0.92 | 0.10 | 1.59 | 0 | 2.55 | 1.21 |
| 3.95 | 0.67 | 0.06 | 1.16 | 0 | 1.71 | 1.14 |
| 4.05 | 0.42 | 0.12 | 0.76 | 0 | 1.02 | 0.72 |
| 4.15 | 0.27 | 0.32 | 0.52 | 0 | 0.61 | 0.67 |
| 4.25 | 0.22 | 0.89 | 0.37 | 0 | 0.49 | 0.83 |
| 4.35 | 0.28 | 2.01 | 0.39 | 0 | 0.68 | 1.15 |
| 4.45 | 0.44 | 2.81 | 0.58 | 0 | 1.10 | 1.56 |
| 4.55 | 0.79 | 2.43 | 0.79 | 0.01 | 1.44 | 1.81 |
| 4.65 | 1.32 | 1.33 | 0.94 | 0.05 | 1.64 | 1.75 |
| 4.75 | 1.76 | 0.74 | 0.98 | 0.31 | 1.38 | 1.79 |

At 1225 K:

| r (Å) | O–O | O–Ge | O–Po | Ge–Ge | Ge–Po | Po–Po |
| --- | --- | --- | --- | --- | --- | --- |
| 1.65 | 0 | 0.31 | 0 | 0 | 0 | 0 |
| 1.75 | 0 | 4.57 | 0 | 0 | 0 | 0 |
| 1.85 | 0 | 10.12 | 0.01 | 0 | 0 | 0 |
| 1.95 | 0 | 8.97 | 0.16 | 0 | 0 | 0 |
| 2.05 | 0 | 4.43 | 0.96 | 0 | 0 | 0 |
| 2.15 | 0 | 1.70 | 1.79 | 0 | 0 | 0 |
| 2.25 | 0.04 | 0.60 | 1.97 | 0 | 0 | 0 |
| 2.35 | 0.40 | 0.25 | 1.76 | 0 | 0 | 0 |
| 2.45 | 1.32 | 0.10 | 1.43 | 0 | 0 | 0 |
| 2.55 | 2.52 | 0.05 | 1.08 | 0.02 | 0 | 0 |
| 2.65 | 3.43 | 0.01 | 0.70 | 0.42 | 0 | 0 |
| 2.75 | 3.88 | 0 | 0.62 | 2.73 | 0 | 0.04 |
| 2.85 | 3.43 | 0.01 | 0.48 | 7.23 | 0 | 0.44 |
| 2.95 | 2.18 | 0.02 | 0.44 | 8.03 | 0 | 1.69 |
| 3.05 | 1.24 | 0.12 | 0.54 | 5.43 | 0.05 | 2.17 |
| 3.15 | 0.74 | 0.27 | 0.68 | 2.07 | 0.20 | 2.14 |
| 3.25 | 0.50 | 0.71 | 0.94 | 0.54 | 0.44 | 1.68 |
| 3.35 | 0.39 | 1.25 | 1.21 | 0.13 | 0.87 | 1.22 |
| 3.45 | 0.31 | 1.76 | 1.51 | 0.04 | 1.97 | 0.80 |
| 3.55 | 0.36 | 1.70 | 1.82 | 0 | 2.58 | 0.61 |
| 3.65 | 0.57 | 1.18 | 1.92 | 0 | 3.05 | 0.66 |
| 3.75 | 0.77 | 0.62 | 1.78 | 0 | 3.03 | 1.13 |
| 3.85 | 0.83 | 0.27 | 1.52 | 0 | 2.34 | 1.09 |
| 3.95 | 0.66 | 0.16 | 1.28 | 0 | 1.63 | 1.05 |
| 4.05 | 0.42 | 0.21 | 0.81 | 0 | 1.21 | 0.97 |
| 4.15 | 0.32 | 0.43 | 0.67 | 0 | 1.00 | 0.72 |
| 4.25 | 0.28 | 0.99 | 0.56 | 0 | 0.77 | 0.90 |
| 4.35 | 0.34 | 1.73 | 0.49 | 0 | 0.93 | 1.10 |
| 4.45 | 0.52 | 2.26 | 0.60 | 0.01 | 1.12 | 1.35 |
| 4.55 | 0.85 | 2.18 | 0.77 | 0.01 | 1.20 | 1.39 |
| 4.65 | 1.16 | 1.61 | 0.93 | 0.13 | 1.23 | 1.49 |
| 4.75 | 1.50 | 1.00 | 1.01 | 0.27 | 1.34 | 1.73 |

At 1525 K:

| r (Å) | O–O | O–Ge | O–Po | Ge–Ge | Ge–Po | Po–Po |
| --- | --- | --- | --- | --- | --- | --- |
| 1.65 | 0 | 1.07 | 0 | 0 | 0 | 0 |
| 1.75 | 0 | 5.26 | 0 | 0 | 0 | 0 |
| 1.85 | 0 | 8.70 | 0.03 | 0 | 0 | 0 |
| 1.95 | 0 | 7.80 | 0.29 | 0 | 0 | 0 |
| 2.05 | 0 | 4.12 | 0.96 | 0 | 0 | 0 |
| 2.15 | 0.01 | 2.09 | 1.78 | 0 | 0 | 0 |
| 2.25 | 0.09 | 0.91 | 2.05 | 0 | 0 | 0 |
| 2.35 | 0.41 | 0.50 | 1.66 | 0 | 0 | 0 |
| 2.45 | 1.28 | 0.27 | 1.39 | 0.05 | 0 | 0 |
| 2.55 | 2.42 | 0.19 | 0.99 | 0.09 | 0 | 0 |
| 2.65 | 3.14 | 0.09 | 0.80 | 0.54 | 0 | 0 |
| 2.75 | 3.48 | 0.05 | 0.62 | 2.66 | 0 | 0.12 |
| 2.85 | 2.96 | 0.06 | 0.58 | 5.25 | 0 | 0.76 |
| 2.95 | 2.36 | 0.09 | 0.55 | 7.19 | 0.06 | 1.62 |
| 3.05 | 1.65 | 0.16 | 0.59 | 4.95 | 0.13 | 2.14 |
| 3.15 | 0.95 | 0.37 | 0.77 | 2.94 | 0.26 | 1.91 |
| 3.25 | 0.58 | 0.66 | 0.96 | 1.44 | 0.68 | 1.64 |
| 3.35 | 0.49 | 1.00 | 1.20 | 0.79 | 1.24 | 1.07 |
| 3.45 | 0.37 | 1.36 | 1.39 | 0.36 | 1.52 | 1.03 |
| 3.55 | 0.44 | 1.47 | 1.60 | 0.09 | 2.36 | 0.62 |
| 3.65 | 0.56 | 1.29 | 1.60 | 0.07 | 2.78 | 0.84 |
| 3.75 | 0.70 | 0.78 | 1.67 | 0.02 | 2.69 | 0.88 |
| 3.85 | 0.71 | 0.52 | 1.39 | 0.01 | 2.34 | 1.08 |
| 3.95 | 0.64 | 0.36 | 1.17 | 0 | 1.76 | 1.05 |
| 4.05 | 0.52 | 0.37 | 1.00 | 0 | 1.37 | 1.14 |
| 4.15 | 0.39 | 0.54 | 0.76 | 0 | 1.16 | 0.98 |
| 4.25 | 0.37 | 0.98 | 0.70 | 0 | 0.89 | 1.01 |
| 4.35 | 0.47 | 1.43 | 0.67 | 0 | 0.91 | 1.04 |
| 4.45 | 0.59 | 1.86 | 0.70 | 0.02 | 1.00 | 1.19 |
| 4.55 | 0.84 | 1.96 | 0.82 | 0.03 | 1.12 | 1.36 |
| 4.65 | 1.08 | 1.58 | 0.97 | 0.13 | 1.16 | 1.20 |
| 4.75 | 1.34 | 1.03 | 1.03 | 0.51 | 1.28 | 1.46 |

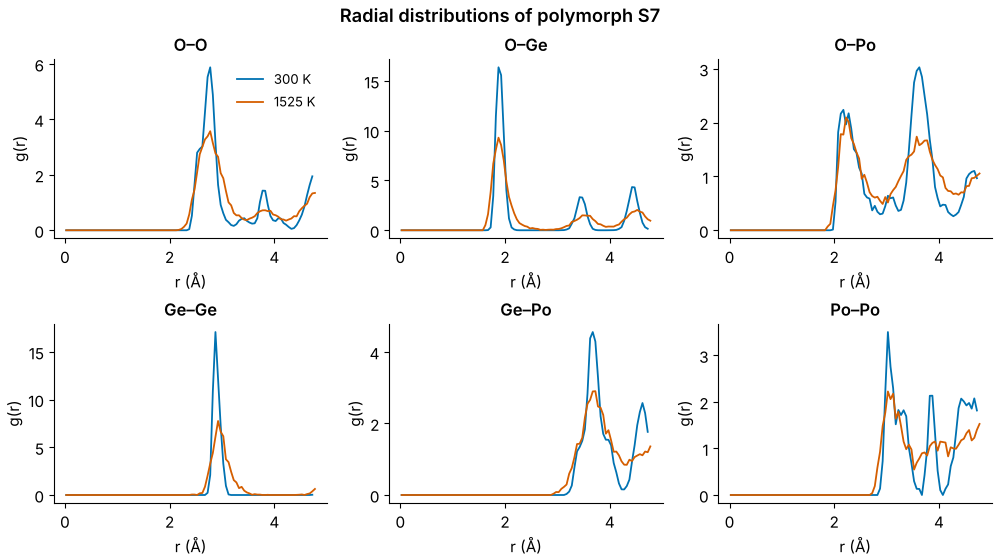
The radial distribution of each pair of elements in polymorph S7, at 300 and 1525 K.

The number of neighbours is the integral of 4πr²ρ g(r) out to the minimum after the first peak, on the finer steps. A peak under 0.8 doesn't count, and a pair is left out unless g(r), smoothed, then falls to under 1 and under 0.6 of the peak within the range gathered.

| T (K) | Pair | Peak (Å) | Height | Minimum (Å) | Of the second round the first | Of the first round the second |
| --- | --- | --- | --- | --- | --- | --- |
| 300 | O–O | 2.78 | 5.9 | 3.25 | 7.71 | 7.71 |
| 600 | O–O | 2.78 | 4.7 | 3.55 | 8.34 | 8.34 |
| 900 | O–O | 2.78 | 4.4 | 3.50 | 8.25 | 8.25 |
| 1225 | O–O | 2.73 | 4.0 | 3.50 | 8.28 | 8.28 |
| 1525 | O–O | 2.78 | 3.6 | 4.25 | 11.27 | 11.27 |
| 300 | O–Ge | 1.88 | 16.4 | 2.40 | 2.00 | 6.00 |
| 600 | O–Ge | 1.88 | 13.4 | 2.55 | 2.00 | 6.00 |
| 900 | O–Ge | 1.93 | 11.9 | 2.70 | 2.00 | 6.00 |
| 1225 | O–Ge | 1.88 | 10.8 | 2.80 | 2.00 | 6.00 |
| 1525 | O–Ge | 1.88 | 9.3 | 2.80 | 1.98 | 5.93 |
| 300 | O–Po | 2.18 | 2.2 | 2.90 | 1.03 | 3.09 |
| 600 | O–Po | 2.18 | 2.2 | 2.90 | 1.05 | 3.16 |
| 900 | O–Po | 2.23 | 2.5 | 2.85 | 1.03 | 3.10 |
| 1225 | O–Po | 2.23 | 2.0 | 2.95 | 1.11 | 3.32 |
| 1525 | O–Po | 2.23 | 2.1 | 2.95 | 1.10 | 3.30 |
| 300 | Ge–Ge | 2.88 | 17.1 | 3.30 | 4.00 | 4.00 |
| 600 | Ge–Ge | 2.88 | 11.6 | 3.40 | 4.00 | 4.00 |
| 900 | Ge–Ge | 2.93 | 11.3 | 3.55 | 4.00 | 4.00 |
| 1225 | Ge–Ge | 2.93 | 9.3 | 3.60 | 4.00 | 4.00 |
| 1525 | Ge–Ge | 2.93 | 7.8 | 4.05 | 4.00 | 4.00 |
| 300 | Ge–Po | 3.68 | 4.6 | 4.30 | 4.50 | 4.50 |
| 600 | Ge–Po | 3.68 | 4.0 | 4.25 | 4.48 | 4.48 |
| 900 | Ge–Po | 3.68 | 3.7 | 4.25 | 4.49 | 4.49 |
| 1225 | Ge–Po | 3.68 | 3.2 | 4.30 | 4.63 | 4.63 |
| 1525 | Ge–Po | 3.73 | 2.9 | 4.35 | 4.69 | 4.69 |
| 300 | Po–Po | 3.03 | 3.5 | 3.65 | 2.00 | 2.00 |
| 600 | Po–Po | 3.12 | 2.6 | 3.60 | 1.94 | 1.94 |
| 900 | Po–Po | 3.18 | 2.6 | 3.60 | 1.96 | 1.96 |
| 1225 | Po–Po | 3.08 | 2.4 | 3.60 | 1.88 | 1.88 |
| 1525 | Po–Po | 3.03 | 2.2 | 3.60 | 1.85 | 1.85 |

## Vibrational spectra

Each element's spectrum is the power of the Fourier transform of its velocities, in overlapping windows of 4 ps, with the frequencies corrected for the time step. For comparison the 480 harmonic modes of the same box were found at 0 K by finite displacements, up to 22.3 THz, and none is imaginary beyond 0.3i THz. The difference between the two is from expansion and anharmonic motion.

The spectrum of O in 1/THz, smoothed by a Gaussian of σ = 0.30 THz, up to 25.2 THz and without the empty rows:

| THz | Harmonic | 300 K | 600 K | 900 K | 1225 K | 1525 K |
| --- | --- | --- | --- | --- | --- | --- |
| 0.25 | 0.002 | 0.000 | 0.000 | 0.000 | 0.001 | 0.002 |
| 0.75 | 0.001 | 0.001 | 0.002 | 0.002 | 0.004 | 0.005 |
| 1.25 | 0.003 | 0.003 | 0.005 | 0.003 | 0.005 | 0.008 |
| 1.75 | 0.005 | 0.006 | 0.007 | 0.005 | 0.007 | 0.011 |
| 2.25 | 0.009 | 0.010 | 0.012 | 0.009 | 0.012 | 0.014 |
| 2.75 | 0.008 | 0.008 | 0.009 | 0.010 | 0.012 | 0.016 |
| 3.25 | 0.008 | 0.007 | 0.009 | 0.011 | 0.014 | 0.022 |
| 3.75 | 0.013 | 0.014 | 0.015 | 0.018 | 0.020 | 0.023 |
| 4.25 | 0.019 | 0.019 | 0.020 | 0.021 | 0.024 | 0.025 |
| 4.75 | 0.022 | 0.018 | 0.020 | 0.020 | 0.025 | 0.032 |
| 5.25 | 0.017 | 0.018 | 0.023 | 0.027 | 0.031 | 0.038 |
| 5.75 | 0.040 | 0.037 | 0.044 | 0.044 | 0.047 | 0.048 |
| 6.25 | 0.049 | 0.054 | 0.053 | 0.048 | 0.050 | 0.053 |
| 6.75 | 0.038 | 0.048 | 0.047 | 0.043 | 0.046 | 0.055 |
| 7.25 | 0.035 | 0.043 | 0.052 | 0.051 | 0.053 | 0.057 |
| 7.75 | 0.070 | 0.054 | 0.062 | 0.058 | 0.060 | 0.060 |
| 8.25 | 0.051 | 0.045 | 0.056 | 0.055 | 0.057 | 0.060 |
| 8.75 | 0.042 | 0.049 | 0.048 | 0.054 | 0.057 | 0.057 |
| 9.25 | 0.044 | 0.045 | 0.043 | 0.052 | 0.054 | 0.055 |
| 9.75 | 0.024 | 0.028 | 0.039 | 0.053 | 0.053 | 0.059 |
| 10.25 | 0.020 | 0.037 | 0.046 | 0.061 | 0.059 | 0.060 |
| 10.75 | 0.058 | 0.061 | 0.058 | 0.062 | 0.063 | 0.058 |
| 11.25 | 0.067 | 0.065 | 0.062 | 0.062 | 0.064 | 0.057 |
| 11.75 | 0.061 | 0.063 | 0.064 | 0.064 | 0.064 | 0.055 |
| 12.25 | 0.071 | 0.079 | 0.070 | 0.062 | 0.059 | 0.054 |
| 12.75 | 0.096 | 0.083 | 0.063 | 0.059 | 0.057 | 0.055 |
| 13.25 | 0.083 | 0.062 | 0.054 | 0.053 | 0.055 | 0.055 |
| 13.75 | 0.055 | 0.052 | 0.054 | 0.054 | 0.054 | 0.055 |
| 14.25 | 0.052 | 0.052 | 0.056 | 0.058 | 0.055 | 0.055 |
| 14.75 | 0.058 | 0.052 | 0.059 | 0.058 | 0.056 | 0.057 |
| 15.25 | 0.059 | 0.060 | 0.061 | 0.059 | 0.059 | 0.058 |
| 15.75 | 0.055 | 0.061 | 0.064 | 0.060 | 0.060 | 0.057 |
| 16.25 | 0.075 | 0.069 | 0.065 | 0.062 | 0.061 | 0.057 |
| 16.75 | 0.067 | 0.067 | 0.064 | 0.066 | 0.068 | 0.059 |
| 17.25 | 0.063 | 0.071 | 0.068 | 0.073 | 0.072 | 0.061 |
| 17.75 | 0.080 | 0.084 | 0.077 | 0.079 | 0.071 | 0.058 |
| 18.25 | 0.092 | 0.088 | 0.080 | 0.069 | 0.066 | 0.054 |
| 18.75 | 0.082 | 0.078 | 0.073 | 0.065 | 0.062 | 0.051 |
| 19.25 | 0.080 | 0.066 | 0.069 | 0.061 | 0.055 | 0.047 |
| 19.75 | 0.076 | 0.060 | 0.056 | 0.046 | 0.045 | 0.043 |
| 20.25 | 0.035 | 0.037 | 0.036 | 0.041 | 0.034 | 0.036 |
| 20.75 | 0.003 | 0.022 | 0.028 | 0.039 | 0.027 | 0.029 |
| 21.25 | 0.013 | 0.036 | 0.029 | 0.027 | 0.022 | 0.022 |
| 21.75 | 0.054 | 0.041 | 0.026 | 0.017 | 0.017 | 0.017 |
| 22.25 | 0.035 | 0.023 | 0.014 | 0.010 | 0.010 | 0.014 |
| 22.75 | 0.004 | 0.006 | 0.007 | 0.008 | 0.007 | 0.011 |
| 23.25 | 0.000 | 0.003 | 0.005 | 0.006 | 0.006 | 0.009 |
| 23.75 | 0.000 | 0.002 | 0.003 | 0.004 | 0.005 | 0.007 |
| 24.25 | 0.000 | 0.002 | 0.002 | 0.003 | 0.004 | 0.006 |
| 24.75 | 0.000 | 0.001 | 0.002 | 0.003 | 0.003 | 0.005 |
| 25.25 | 0.000 | 0.001 | 0.002 | 0.002 | 0.003 | 0.004 |

The spectrum of Ge in 1/THz, smoothed by a Gaussian of σ = 0.30 THz, up to 25.2 THz and without the empty rows:

| THz | Harmonic | 300 K | 600 K | 900 K | 1225 K | 1525 K |
| --- | --- | --- | --- | --- | --- | --- |
| 0.25 | 0.007 | 0.000 | 0.001 | 0.001 | 0.003 | 0.005 |
| 0.75 | 0.004 | 0.003 | 0.011 | 0.006 | 0.015 | 0.022 |
| 1.25 | 0.015 | 0.010 | 0.023 | 0.014 | 0.023 | 0.035 |
| 1.75 | 0.023 | 0.029 | 0.035 | 0.026 | 0.034 | 0.057 |
| 2.25 | 0.046 | 0.061 | 0.065 | 0.048 | 0.058 | 0.070 |
| 2.75 | 0.042 | 0.041 | 0.047 | 0.046 | 0.056 | 0.071 |
| 3.25 | 0.037 | 0.031 | 0.040 | 0.051 | 0.062 | 0.090 |
| 3.75 | 0.053 | 0.062 | 0.065 | 0.081 | 0.083 | 0.098 |
| 4.25 | 0.080 | 0.092 | 0.095 | 0.100 | 0.109 | 0.101 |
| 4.75 | 0.116 | 0.105 | 0.108 | 0.106 | 0.117 | 0.108 |
| 5.25 | 0.083 | 0.088 | 0.104 | 0.121 | 0.122 | 0.119 |
| 5.75 | 0.134 | 0.145 | 0.168 | 0.157 | 0.129 | 0.124 |
| 6.25 | 0.207 | 0.211 | 0.164 | 0.136 | 0.109 | 0.107 |
| 6.75 | 0.129 | 0.137 | 0.101 | 0.098 | 0.098 | 0.096 |
| 7.25 | 0.077 | 0.106 | 0.091 | 0.113 | 0.113 | 0.090 |
| 7.75 | 0.111 | 0.097 | 0.096 | 0.107 | 0.106 | 0.079 |
| 8.25 | 0.060 | 0.063 | 0.073 | 0.075 | 0.079 | 0.068 |
| 8.75 | 0.059 | 0.064 | 0.061 | 0.068 | 0.064 | 0.060 |
| 9.25 | 0.085 | 0.065 | 0.059 | 0.065 | 0.057 | 0.052 |
| 9.75 | 0.056 | 0.044 | 0.051 | 0.052 | 0.052 | 0.049 |
| 10.25 | 0.025 | 0.042 | 0.048 | 0.049 | 0.051 | 0.047 |
| 10.75 | 0.066 | 0.056 | 0.052 | 0.048 | 0.046 | 0.042 |
| 11.25 | 0.059 | 0.047 | 0.049 | 0.046 | 0.042 | 0.040 |
| 11.75 | 0.043 | 0.035 | 0.038 | 0.041 | 0.038 | 0.035 |
| 12.25 | 0.031 | 0.035 | 0.033 | 0.036 | 0.033 | 0.031 |
| 12.75 | 0.037 | 0.036 | 0.029 | 0.033 | 0.032 | 0.028 |
| 13.25 | 0.033 | 0.035 | 0.031 | 0.029 | 0.028 | 0.026 |
| 13.75 | 0.038 | 0.031 | 0.027 | 0.025 | 0.024 | 0.024 |
| 14.25 | 0.024 | 0.021 | 0.022 | 0.023 | 0.022 | 0.021 |
| 14.75 | 0.017 | 0.019 | 0.024 | 0.021 | 0.021 | 0.020 |
| 15.25 | 0.029 | 0.025 | 0.026 | 0.020 | 0.021 | 0.018 |
| 15.75 | 0.025 | 0.023 | 0.024 | 0.019 | 0.019 | 0.016 |
| 16.25 | 0.027 | 0.022 | 0.020 | 0.017 | 0.017 | 0.015 |
| 16.75 | 0.020 | 0.017 | 0.015 | 0.016 | 0.015 | 0.015 |
| 17.25 | 0.012 | 0.013 | 0.015 | 0.016 | 0.014 | 0.014 |
| 17.75 | 0.013 | 0.017 | 0.016 | 0.016 | 0.014 | 0.013 |
| 18.25 | 0.023 | 0.018 | 0.015 | 0.012 | 0.012 | 0.011 |
| 18.75 | 0.014 | 0.014 | 0.012 | 0.010 | 0.010 | 0.010 |
| 19.25 | 0.009 | 0.009 | 0.009 | 0.009 | 0.008 | 0.009 |
| 19.75 | 0.008 | 0.006 | 0.007 | 0.007 | 0.007 | 0.009 |
| 20.25 | 0.004 | 0.004 | 0.005 | 0.006 | 0.006 | 0.008 |
| 20.75 | 0.000 | 0.003 | 0.004 | 0.006 | 0.005 | 0.006 |
| 21.25 | 0.001 | 0.004 | 0.004 | 0.005 | 0.004 | 0.005 |
| 21.75 | 0.006 | 0.005 | 0.004 | 0.003 | 0.003 | 0.004 |
| 22.25 | 0.004 | 0.003 | 0.002 | 0.002 | 0.002 | 0.004 |
| 22.75 | 0.000 | 0.001 | 0.001 | 0.002 | 0.002 | 0.003 |
| 23.25 | 0.000 | 0.001 | 0.001 | 0.001 | 0.002 | 0.002 |
| 23.75 | 0.000 | 0.000 | 0.001 | 0.001 | 0.001 | 0.002 |
| 24.25 | 0.000 | 0.000 | 0.001 | 0.001 | 0.001 | 0.002 |
| 24.75 | 0.000 | 0.000 | 0.001 | 0.001 | 0.001 | 0.001 |
| 25.25 | 0.000 | 0.000 | 0.001 | 0.001 | 0.001 | 0.001 |

The spectrum of Po in 1/THz, smoothed by a Gaussian of σ = 0.30 THz, up to 25.2 THz and without the empty rows:

| THz | Harmonic | 300 K | 600 K | 900 K | 1225 K | 1525 K |
| --- | --- | --- | --- | --- | --- | --- |
| 0.25 | 0.021 | 0.003 | 0.009 | 0.018 | 0.028 | 0.051 |
| 0.75 | 0.028 | 0.058 | 0.096 | 0.096 | 0.158 | 0.209 |
| 1.25 | 0.184 | 0.240 | 0.310 | 0.281 | 0.354 | 0.342 |
| 1.75 | 0.336 | 0.349 | 0.377 | 0.326 | 0.312 | 0.307 |
| 2.25 | 0.395 | 0.406 | 0.347 | 0.311 | 0.305 | 0.299 |
| 2.75 | 0.291 | 0.263 | 0.278 | 0.313 | 0.301 | 0.252 |
| 3.25 | 0.188 | 0.209 | 0.238 | 0.251 | 0.199 | 0.191 |
| 3.75 | 0.251 | 0.226 | 0.149 | 0.148 | 0.115 | 0.112 |
| 4.25 | 0.134 | 0.086 | 0.055 | 0.072 | 0.062 | 0.057 |
| 4.75 | 0.037 | 0.032 | 0.030 | 0.038 | 0.037 | 0.039 |
| 5.25 | 0.013 | 0.018 | 0.019 | 0.027 | 0.027 | 0.031 |
| 5.75 | 0.016 | 0.021 | 0.022 | 0.028 | 0.024 | 0.023 |
| 6.25 | 0.027 | 0.027 | 0.018 | 0.021 | 0.016 | 0.016 |
| 6.75 | 0.014 | 0.015 | 0.010 | 0.012 | 0.010 | 0.011 |
| 7.25 | 0.004 | 0.006 | 0.006 | 0.008 | 0.008 | 0.009 |
| 7.75 | 0.004 | 0.004 | 0.004 | 0.006 | 0.006 | 0.007 |
| 8.25 | 0.003 | 0.003 | 0.003 | 0.005 | 0.004 | 0.005 |
| 8.75 | 0.002 | 0.002 | 0.002 | 0.004 | 0.004 | 0.004 |
| 9.25 | 0.002 | 0.002 | 0.002 | 0.004 | 0.003 | 0.004 |
| 9.75 | 0.001 | 0.002 | 0.002 | 0.003 | 0.003 | 0.003 |
| 10.25 | 0.002 | 0.003 | 0.003 | 0.004 | 0.003 | 0.003 |
| 10.75 | 0.005 | 0.004 | 0.003 | 0.003 | 0.002 | 0.003 |
| 11.25 | 0.004 | 0.004 | 0.002 | 0.003 | 0.002 | 0.002 |
| 11.75 | 0.004 | 0.003 | 0.002 | 0.002 | 0.002 | 0.002 |
| 12.25 | 0.002 | 0.002 | 0.001 | 0.002 | 0.001 | 0.002 |
| 12.75 | 0.002 | 0.002 | 0.001 | 0.001 | 0.001 | 0.001 |
| 13.25 | 0.001 | 0.001 | 0.001 | 0.001 | 0.001 | 0.001 |
| 13.75 | 0.001 | 0.001 | 0.001 | 0.001 | 0.001 | 0.001 |
| 14.25 | 0.001 | 0.001 | 0.001 | 0.001 | 0.001 | 0.001 |
| 14.75 | 0.001 | 0.001 | 0.001 | 0.001 | 0.001 | 0.001 |
| 15.25 | 0.001 | 0.001 | 0.001 | 0.001 | 0.001 | 0.001 |
| 15.75 | 0.000 | 0.000 | 0.000 | 0.000 | 0.000 | 0.001 |
| 16.25 | 0.000 | 0.000 | 0.000 | 0.000 | 0.000 | 0.001 |
| 16.75 | 0.000 | 0.000 | 0.000 | 0.000 | 0.000 | 0.001 |
| 17.25 | 0.000 | 0.000 | 0.000 | 0.000 | 0.000 | 0.001 |
| 21.25 | 0.000 | 0.001 | 0.000 | 0.000 | 0.000 | 0.000 |
| 21.75 | 0.001 | 0.001 | 0.000 | 0.000 | 0.000 | 0.000 |
| 22.25 | 0.001 | 0.000 | 0.000 | 0.000 | 0.000 | 0.000 |

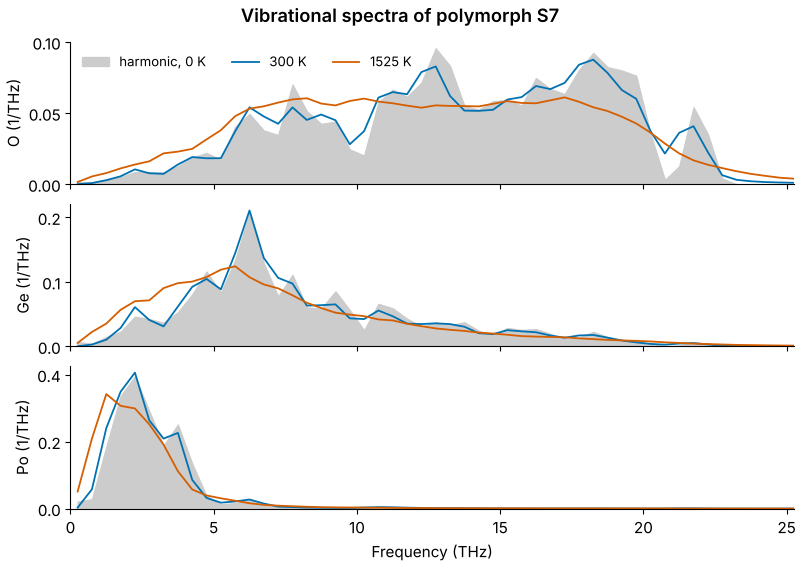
Each element's vibrational spectrum in polymorph S7, from its velocities at 300 and 1525 K, over the harmonic spectrum of the same box at 0 K (grey). Each curve has an area of 1.

Each element's mean frequency is the first moment of its spectrum before smoothing, from 0.2 THz to a quarter above the highest harmonic mode. Broad tails count in it, so it can rise while the peaks fall. The table has it in THz, with the error from the scatter between parts of the run, as a root mean square over the temperatures, and its change from the harmonic one.

| Element | Harmonic | 300 K | 600 K | 900 K | 1225 K | 1525 K |
| --- | --- | --- | --- | --- | --- | --- |
| O | 13.65 | 13.66 ± 0.07 (+0.1%) | 13.33 ± 0.07 (−2.3%) | 13.23 ± 0.07 (−3.1%) | 12.91 ± 0.07 (−5.4%) | 12.61 ± 0.07 (−7.6%) |
| Ge | 8.29 | 8.17 ± 0.09 (−1.4%) | 8.02 ± 0.09 (−3.2%) | 8.06 ± 0.09 (−2.7%) | 7.84 ± 0.09 (−5.3%) | 7.58 ± 0.09 (−8.5%) |
| Po | 2.89 | 2.83 ± 0.04 (−2.1%) | 2.61 ± 0.04 (−9.6%) | 2.75 ± 0.04 (−4.7%) | 2.56 ± 0.04 (−11.5%) | 2.52 ± 0.04 (−12.9%) |
